# Surface energies, cleavage and equilibrium shape: BaZn3Au5, polymorph F1

BaZn3Au5 is treated as an alloy, with no charges.

## Set-up

The slabs are cut from polymorph F1, in its state F3-1, as DFT relaxed it. Miller indices refer to the conventional P-1 cell with a = 5.447, b = 8.077 and c = 24.078 Å, α = 90.0°, β = 89.6° and γ = 87.5°.

A face's energy γ is what it costs to make a unit of its area, found from a slab with two faces: γ = (E_slab − N e_crystal)/2A, where the slab has N atoms and A is the area of one side. It sets which faces a crystal shows, where it cleaves, and how much small particles or thin films pay for their surface.

The many faces and cuts are ranked first in PET-MAD, an open machine-learned potential trained on r²SCAN, with the D3 dispersion correction added. The faces tried are the lattice's densest planes and those whose planes of atoms lie furthest apart. Each is cut between every two planes of atoms, through a plane whose atoms can be shared between the two sides, and along the path that breaks the weakest bonds, which needn't be flat. Every slab has the crystal's own composition. The lowest cuts are relaxed with their middle held, first in their own symmetry and then after a random shake of 0.1 Å.

## The ranking in PET-MAD

| Face | Spacing of lattice planes (Å) | Widest empty space between planes of atoms (Å) | Faces of its kind, with their opposites |
| --- | --- | --- | --- |
| (001) | 24.08 | 1.10 | 2 |
| (010) | 8.07 | 0.73 | 2 |
| (0 1 −1) | 7.65 | 0.86 | 2 |
| (011) | 7.65 | 1.10 | 2 |
| (0 1 −2) | 6.70 | 0.71 | 2 |
| (012) | 6.70 | 0.78 | 2 |
| (0 1 −3) | 5.69 | 0.57 | 2 |
| (013) | 5.69 | 0.52 | 2 |
| (100) | 5.44 | 1.17 | 2 |
| (101) | 5.32 | 0.43 | 2 |
| (103) | 4.52 | 1.12 | 2 |
| (1 0 −3) | 4.49 | 1.09 | 2 |

For the cuts that were relaxed the program returned the following, with energies in J/m². Each relaxation has at most 90 steps, and a shake is kept only if it gains over 0.02 J/m² and 4%. A result is rejected if an atom moves over 3 Å, atoms come too close, the slab swells by 2.4 Å or its surface energy falls below −0.03 J/m², which may also drop a real reconstruction. Broken bonds are counted for one surface cell, whose area is given. A bond's cutoff is put in the widest gap among that pair's distances in the crystal, between 1.15 and 1.4 times the shortest, which gives 3.38 Å for Au–Au, 4.27 Å for Au–Ba, 3.42 Å for Au–Zn, 4.35 Å for Ba–Zn and 3.32 Å for Zn–Zn.

| Face | Atoms | Area (Å²) | Like sides | Broken bonds | Largest move (Å) | As cut | Relaxed | Shaken |
| --- | --- | --- | --- | --- | --- | --- | --- | --- |
| (0 1 −1) | 108 | 138.3 | no | 22 Au–Ba, 16 Au–Zn, 11 Au–Au, 8 Ba–Zn, 2 Zn–Zn | 0.58 | 1.163 | 1.039 | 1.039 |
| (010) | 108 | 131.2 | no | 19 Au–Ba, 11 Ba–Zn, 10 Au–Au, 16 Au–Zn, 2 Zn–Zn | 0.98 | 1.185 | 1.043 | 1.042 |
| (011) | 108 | 138.3 | yes | 10 Au–Au, 16 Au–Zn, 24 Au–Ba, 6 Ba–Zn, 2 Zn–Zn | 0.53 | 1.163 | 1.047 | 1.047 |
| (010) | 108 | 131.2 | no | 19 Au–Ba, 11 Ba–Zn, 20 Au–Zn, 4 Zn–Zn, 8 Au–Au | 0.96 | 1.191 | 1.051 | 1.051 |
| (0 1 −1) | 108 | 138.3 | no | 21 Au–Ba, 14 Au–Au, 16 Au–Zn, 8 Ba–Zn, 2 Zn–Zn | 0.58 | 1.179 | 1.074 | 1.074 |
| (001) | 108 | 87.9 | yes | 14 Au–Ba, 6 Ba–Zn, 16 Au–Zn, 4 Zn–Zn | 0.44 | 1.206 | 1.077 | 1.076 |
| (011) | 108 | 138.3 | no | 9 Au–Au, 20 Au–Zn, 20 Au–Ba, 2 Zn–Zn, 10 Ba–Zn | 0.83 | 1.218 | 1.080 | 1.080 |
| (001) | 108 | 87.9 | yes | 14 Au–Ba, 6 Ba–Zn, 12 Au–Au, 12 Au–Zn | 0.46 | 1.206 | 1.083 | 1.083 |
| (001) | 108 | 87.9 | yes | 14 Au–Ba, 6 Ba–Zn, 16 Au–Zn, 4 Zn–Zn | 0.61 | 1.217 | 1.086 | 1.086 |
| (0 1 −2) | 108 | 157.9 | no | 20 Au–Zn, 21 Au–Ba, 16 Au–Au, 1 Zn–Zn, 9 Ba–Zn | 0.56 | 1.213 | 1.106 | 1.106 |
| (013) | 108 | 186.0 | no | 24 Au–Zn, 18 Ba–Zn, 15 Au–Au, 24 Au–Ba | 1.63 | 1.167 | 1.107 | 1.107 |
| (0 1 −3) | 108 | 186.0 | no | 27 Au–Zn, 18 Ba–Zn, 13 Au–Au, 24 Au–Ba | 1.64 | 1.181 | 1.113 | 1.112 |
| (012) | 108 | 157.9 | no | 21 Au–Ba, 21 Au–Zn, 15 Au–Au, 9 Ba–Zn, 2 Zn–Zn | 0.79 | 1.221 | 1.113 | 1.113 |
| (013) | 108 | 186.0 | no | 27 Au–Ba, 22 Au–Zn, 17 Au–Au, 18 Ba–Zn | 1.42 | 1.187 | 1.120 | 1.120 |
| (0 1 −3) | 108 | 186.0 | no | 24 Au–Zn, 27 Au–Ba, 16 Au–Au, 18 Ba–Zn | 1.44 | 1.200 | 1.128 | 1.128 |
| (0 1 −2) | 108 | 157.9 | no | 20 Au–Zn, 22 Au–Ba, 15 Au–Au, 11 Ba–Zn | 0.63 | 1.219 | 1.135 | 1.135 |
| (012) | 108 | 157.9 | no | 20 Au–Zn, 15 Au–Au, 22 Au–Ba, 11 Ba–Zn, 1 Zn–Zn | 0.98 | 1.220 | 1.135 | 1.135 |
| (011) | 108 | 138.3 | no | 11 Au–Au, 14 Au–Zn, 24 Au–Ba, 10 Ba–Zn | 0.68 | 1.241 | 1.139 | 1.139 |
| (013) | 108 | 186.0 | no | 19 Au–Zn, 36 Au–Ba, 13 Au–Au, 18 Ba–Zn | 1.24 | 1.230 | 1.141 | 1.141 |
| (0 1 −3) | 108 | 186.0 | no | 20 Ba–Zn, 40 Au–Ba, 16 Au–Zn, 12 Au–Au | 1.14 | 1.255 | 1.151 | 1.151 |
| (012) | 108 | 157.9 | no | 31 Au–Ba, 13 Ba–Zn, 16 Au–Zn, 10 Au–Au | 0.70 | 1.237 | 1.158 | 1.158 |
| (013) | 108 | 186.0 | no | 18 Au–Zn, 38 Au–Ba, 16 Au–Au, 16 Ba–Zn | 0.97 | 1.247 | 1.161 | 1.161 |
| (010) | 108 | 131.2 | no | 12 Au–Au, 25 Au–Ba, 12 Au–Zn, 9 Ba–Zn | 0.56 | 1.291 | 1.189 | 1.189 |
| (1 0 −3) | 162 | 235.7 | yes | 26 Au–Au, 28 Au–Ba, 30 Au–Zn, 8 Ba–Zn, 6 Zn–Zn | 0.63 | 1.257 | 1.192 | 1.192 |
| (103) | 108 | 234.2 | yes | 30 Au–Zn, 10 Ba–Zn, 6 Zn–Zn, 24 Au–Au, 26 Au–Ba | 0.34 | 1.252 | 1.204 | 1.204 |
| (1 0 −3) | 162 | 235.7 | no | 28 Au–Au, 29 Au–Ba, 30 Au–Zn, 8 Ba–Zn, 6 Zn–Zn | 0.62 | 1.281 | 1.211 | 1.211 |
| (001) | 54 | 44.0 | no | 6 Au–Zn, 7 Au–Ba, 3 Au–Au, 3 Ba–Zn | 0.66 | 1.344 | 1.212 | 1.212 |
| (0 1 −2) | 108 | 157.9 | no | 14 Au–Zn, 15 Ba–Zn, 13 Au–Au, 35 Au–Ba | 0.75 | 1.333 | 1.224 | 1.224 |
| (012) | 108 | 157.9 | no | 16 Au–Zn, 13 Ba–Zn, 31 Au–Ba, 17 Au–Au | 0.99 | 1.318 | 1.229 | 1.229 |
| (013) | 108 | 186.0 | yes | 36 Au–Zn, 22 Au–Ba, 22 Au–Au, 8 Ba–Zn, 6 Zn–Zn | 1.00 | 1.372 | 1.231 | 1.231 |
| (103) | 108 | 234.2 | no | 40 Au–Ba, 20 Ba–Zn, 32 Au–Zn, 6 Zn–Zn, 22 Au–Au | 0.85 | 1.317 | 1.241 | 1.241 |
| (0 1 −1) | 108 | 138.3 | no | 30 Au–Ba, 12 Au–Zn, 14 Au–Au, 10 Ba–Zn | 0.65 | 1.367 | 1.245 | 1.245 |
| (103) | 108 | 234.2 | no | 40 Au–Ba, 20 Ba–Zn, 32 Au–Zn, 6 Zn–Zn, 22 Au–Au | 0.65 | 1.319 | 1.245 | 1.245 |
| (100) | 108 | 194.5 | no | 23 Au–Au, 29 Au–Zn, 28 Au–Ba, 9 Ba–Zn, 6 Zn–Zn | 1.30 | 1.396 | 1.245 | 1.245 |
| (100) | 108 | 194.5 | no | 22 Au–Au, 28 Au–Ba, 30 Au–Zn, 9 Ba–Zn, 6 Zn–Zn | 1.25 | 1.402 | 1.246 | 1.246 |
| (0 1 −3) | 108 | 186.0 | yes | 46 Au–Zn, 4 Zn–Zn, 10 Ba–Zn, 26 Au–Au, 14 Au–Ba | 0.97 | 1.408 | 1.253 | 1.253 |
| (101) | 108 | 199.1 | yes | 38 Au–Zn, 6 Zn–Zn, 12 Ba–Zn, 16 Au–Au, 24 Au–Ba | 0.72 | 1.377 | 1.254 | 1.254 |
| (101) | 108 | 199.1 | no | 28 Au–Au, 26 Au–Zn, 32 Au–Ba, 8 Ba–Zn, 6 Zn–Zn | 0.83 | 1.397 | 1.265 | 1.265 |
| (101) | 108 | 199.1 | yes | 36 Au–Zn, 6 Zn–Zn, 12 Ba–Zn, 16 Au–Au, 24 Au–Ba | 0.85 | 1.379 | 1.269 | 1.269 |
| (101) | 108 | 199.1 | no | 30 Au–Ba, 8 Ba–Zn, 26 Au–Au, 27 Au–Zn, 6 Zn–Zn | 0.78 | 1.375 | 1.269 | 1.269 |
| (001) | 54 | 44.0 | no | 7 Au–Ba, 8 Au–Au, 5 Au–Zn, 3 Ba–Zn | 0.57 | 1.386 | 1.275 | 1.275 |
| (100) | 108 | 194.5 | no | 31 Au–Ba, 7 Ba–Zn, 26 Au–Zn, 28 Au–Au, 6 Zn–Zn | 0.81 | 1.419 | 1.279 | 1.279 |
| (100) | 108 | 194.5 | no | 33 Au–Ba, 7 Ba–Zn, 30 Au–Au, 24 Au–Zn, 6 Zn–Zn | 1.15 | 1.453 | 1.307 | 1.307 |

A face's best cut is its lowest, though a tie within 5% goes to one with like sides, and then to the one with fewest atoms. The whole ranking took 9 minutes on a machine with 16 CPU cores.

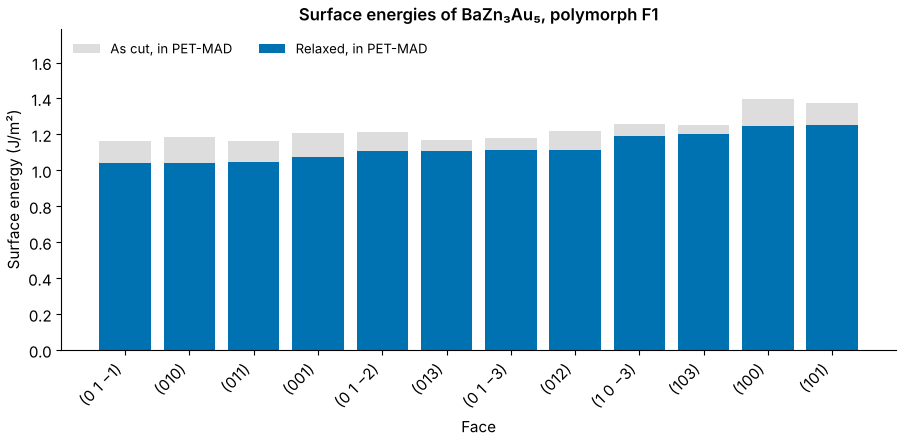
The energy of each face's best cut, before and after relaxing in PET-MAD.

## The equilibrium shape

By Wulff's construction, the shape of least surface energy for its volume has each face at a distance from the centre in proportion to its γ. A face whose plane lies outside the others' doesn't appear. Where a slab's sides differ, both get their mean energy.

| Face | γ (J/m²) | Share of the area |
| --- | --- | --- |
| (0 1 −1) | 1.039 | 12% |
| (010) | 1.043 | 8% |
| (011) | 1.047 | 11% |
| (001) | 1.077 | 13% |
| (0 1 −2) | 1.106 | 1% |
| (013) | 1.107 | 8% |
| (0 1 −3) | 1.113 | 7% |
| (012) | 1.113 | none |
| (1 0 −3) | 1.192 | 14% |
| (103) | 1.204 | 12% |
| (100) | 1.245 | 9% |
| (101) | 1.254 | 4% |

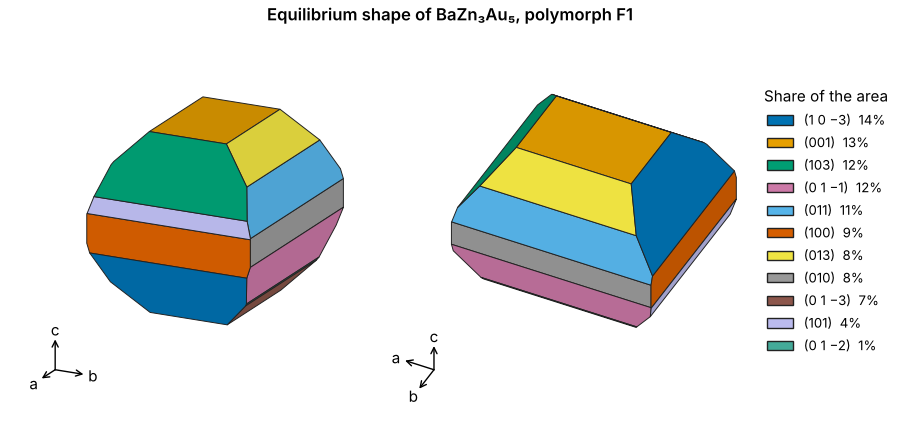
The equilibrium shape by Wulff's construction from PET-MAD's surface energies, seen from two directions. Faces that symmetry makes equal share a colour with their opposites, and the arrows are the cell's edges.

The mean over the area is Σ share × γ = 1.125 J/m², and the faces' spread about it is 7% of that. With the distances in units of γ, the shape has an area of 21.74 and a volume of 8.156, so its shape factor A/V^(2/3) is 5.37, against (36π)^(1/3) = 4.84 for a sphere. The crystal has 19.60 Å³ an atom, so a particle whose volume is that of a cube of side L has a surface energy per atom of 70.24 meV/Å² × 5.37 × 19.60 Å³/L, which is 148 meV for 5 nm, 37 meV for 20 nm and 7 meV for 100 nm.

## The slabs' thickness

Low cuts are relaxed again in PET-MAD, and then with more repeats and a deeper skin of free atoms. They aren't shaken, so they can lie above the ranking's values. It returned:

| Face | Atoms | Thickness (Å) | Energy (eV) | Crystal's energy per atom (eV) | γ (J/m²) |
| --- | --- | --- | --- | --- | --- |
| (0 1 −1) | 108 | 14.44 | −354.6063 | −3.449533 | 1.0392 |
| (0 1 −1) | 162 | 22.09 | −540.9668 | −3.449533 | 1.0343 |

## Result

No slab was finished in DFT. In PET-MAD the lowest face is (0 1 −1) at 1.04 J/m². Its cut breaks 22 Au–Ba bonds, 16 Au–Zn bonds, 11 Au–Au bonds, 8 Ba–Zn bonds and 2 Zn–Zn bonds in each surface cell. Making two such faces takes 2γ = 2.08 J/m², or 130 meV/Å². In PET-MAD the 12 faces run from 1.04 to 1.25 J/m².

By PET-MAD's energies the equilibrium crystal has the most area on (1 0 −3) (14% of its area), (001) (13%) and (103) (12%), with a mean of 1.13 J/m².

## Limits

The faces are clean, in vacuum and at 0 K, and have the crystal's own composition. A rearrangement that one shake missed, a reconstruction in a larger cell, another termination or adsorbed molecules could lower them. (0 1 −1) has no DFT value, since its run didn't finish. PET-MAD's values have no error bar. Spin–orbit coupling is left out, though it is strong in Au.
